# Optical properties: SrSn3PbTe9, polymorph F1

The nominal charges in SrSn3PbTe9 are Sr +2, Sn +4, Pb +4 and Te -2.

Values are for ordering S7 (P1) alone. It stands for 100% of this polymorph's weight at 300 K, which includes any orderings that have no DFT of their own.



### Set-up

The cell has 42 atoms, and these vectors in Å, which fix the axes x, y and z and all fractional coordinates: a₁ = (4.4741, -0.0016, -0.0028); a₂ = (0.0156, 13.5622, 0.0339); a₃ = (0.3587, 4.4454, 22.6489). The ground state is that of r²SCAN+rVV10 in VASP, at 600 eV on an 8×3×2 mesh, with 366 valence electrons.

```
       N       E                     dE             d eps       ncg     rms          rms(c)
DAV:   1    -0.116724554191E+04   -0.11672E+04   -0.39530E+01 20715   0.342E+01    0.264E+01
DAV:   2    -0.129068691934E+04   -0.12344E+03   -0.43388E+02 19965   0.694E+01    0.373E+01
DAV:   3    -0.114098242285E+04    0.14970E+03   -0.24037E+02 23025   0.565E+01    0.219E+01
DAV:   4    -0.114633221246E+04   -0.53498E+01   -0.32334E+01 22275   0.187E+01    0.206E+01
DAV:   5    -0.114638027608E+04   -0.48064E-01   -0.21047E+00 23385   0.893E+00    0.196E+01
DAV:   6    -0.114624566562E+04    0.13461E+00   -0.45852E-01 22740   0.381E+00    0.167E+01
DAV:   7    -0.114686240891E+04   -0.61674E+00   -0.10984E+01 19860   0.128E+01    0.891E+00
DAV:   8    -0.114576677307E+04    0.10956E+01   -0.60710E+00 21690   0.749E+00    0.866E+00
DAV:   9    -0.114575537121E+04    0.11402E-01   -0.61520E-01 22200   0.272E+00    0.743E+00
DAV:  10    -0.114574449264E+04    0.10879E-01   -0.67236E-02 22980   0.126E+00    0.691E+00
DAV:  11    -0.114573205741E+04    0.12435E-01   -0.69982E-03 23355   0.537E-01    0.653E+00
DAV:  12    -0.114565197295E+04    0.80084E-01   -0.70090E-02 21495   0.218E+00    0.315E+00
DAV:  13    -0.114564330187E+04    0.86711E-02   -0.75027E-02 22245   0.148E+00    0.129E+00
DAV:  14    -0.114564643184E+04   -0.31300E-02   -0.27143E-02 20955   0.618E-01    0.125E+00
DAV:  15    -0.114564660496E+04   -0.17312E-03   -0.15227E-03 20340   0.232E-01    0.128E+00
DAV:  16    -0.114564668321E+04   -0.78250E-04   -0.41519E-04 17355   0.134E-01    0.135E+00
DAV:  17    -0.114564970052E+04   -0.30173E-02   -0.19487E-02 18885   0.828E-01    0.217E+00
DAV:  18    -0.114565561162E+04   -0.59111E-02   -0.12119E-02 21615   0.734E-01    0.311E+00
DAV:  19    -0.114565685305E+04   -0.12414E-02   -0.24460E-03 22935   0.331E-01    0.346E+00
DAV:  20    -0.114565636309E+04    0.48996E-03   -0.27658E-04 18615   0.165E-01    0.349E+00
DAV:  21    -0.114565996325E+04   -0.36002E-02   -0.72940E-03 19110   0.484E-01    0.437E+00
DAV:  22    -0.114566219274E+04   -0.22295E-02   -0.43035E-03 21900   0.215E-01    0.477E+00
DAV:  23    -0.114566174819E+04    0.44455E-03   -0.25447E-04 17550   0.113E-01    0.475E+00
DAV:  24    -0.114566130368E+04    0.44451E-03   -0.18840E-05  9030   0.779E-02    0.470E+00
DAV:  25    -0.114566002149E+04    0.12822E-02   -0.37597E-03 20325   0.507E-01    0.443E+00
DAV:  26    -0.114565818184E+04    0.18397E-02   -0.15435E-03 21675   0.192E-01    0.399E+00
DAV:  27    -0.114565809427E+04    0.87573E-04   -0.26209E-04 17385   0.792E-02    0.393E+00
DAV:  28    -0.114565831872E+04   -0.22446E-03   -0.97320E-06  8700   0.497E-02    0.399E+00
DAV:  29    -0.114565843751E+04   -0.11879E-03   -0.10803E-05  8010   0.332E-02    0.400E+00
DAV:  30    -0.114565856372E+04   -0.12621E-03   -0.92209E-06  7965   0.506E-02    0.402E+00
DAV:  31    -0.114565887924E+04   -0.31553E-03   -0.14173E-05  7785   0.363E-02    0.407E+00
DAV:  32    -0.114565531020E+04    0.35690E-02   -0.84909E-04 19665   0.166E-01    0.348E+00
DAV:  33    -0.114565179854E+04    0.35117E-02   -0.26049E-03 20640   0.246E-01    0.279E+00
DAV:  34    -0.114565038136E+04    0.14172E-02   -0.10370E-03 21255   0.191E-01    0.236E+00
DAV:  35    -0.114564874040E+04    0.16410E-02   -0.83292E-04 21645   0.187E-01    0.191E+00
DAV:  36    -0.114564744185E+04    0.12985E-02   -0.98785E-04 21225   0.181E-01    0.149E+00
DAV:  37    -0.114564558887E+04    0.18530E-02   -0.24492E-03 20880   0.298E-01    0.774E-01
DAV:  38    -0.114564472716E+04    0.86171E-03   -0.19351E-03 21570   0.277E-01    0.266E-01
DAV:  39    -0.114564461420E+04    0.11296E-03   -0.32334E-04 21480   0.145E-01    0.135E-01
DAV:  40    -0.114564462573E+04   -0.11527E-04   -0.11234E-05  9090   0.463E-02
   1 F= -.11456446E+04 E0= -.11456159E+04  d E =-.574666E-01
```

Its density was then held while many empty bands were found on other meshes. ε₂ is the sum of the squared dipoles of all the vertical transitions at each energy, broadened by Gaussians of 0.2 eV, and ε₁ follows from it by the Kramers–Kronig relation. This treats electrons and holes as independent, so it has no excitons, no local fields and no transitions that need a phonon. These are the optical run's main settings.

```
ENCUT = 600
NBANDS = 560
ISMEAR = 0
SIGMA = 0.2
METAGGA = R2SCAN
LUSE_VDW = True
BPARAM = 11.95
CPARAM = 0.0093
ICHARG = 11
LOPTICS = True
OMEGAMAX = 120
NEDOS = 12001
CSHIFT = 0.01
```

### Convergence

Bands cross the Fermi level, so there is no gap, and the free electrons screen light with a plasma energy ωp, which their velocities at the Fermi level set. The run has no spin. Magnetic order or a larger cell, which it doesn't allow, could open a gap. A run is complete up to its top band's lowest level, measured from the Fermi level, and VASP rounds the number of bands up to suit its processors.

On the 4×2×2 mesh VASP gives this tensor of ωp², in eV²:

```
 plasma frequency squared (from intraband transitions)
       5.993      -0.157       0.023
      -0.157       0.016      -0.001
       0.023      -0.001       0.012
```

On the 5×2×2 mesh VASP gives this tensor of ωp², in eV²:

```
 plasma frequency squared (from intraband transitions)
       2.939      -0.249       0.082
      -0.249       0.775       0.015
       0.082       0.015       0.096
```

On the 6×2×2 mesh VASP gives this tensor of ωp², in eV²:

```
 plasma frequency squared (from intraband transitions)
       3.382      -0.072      -0.087
      -0.072       0.258       0.051
      -0.087       0.051       0.120
```

| Mesh | Distinct points | Bands | Complete to (eV) | ωp² along x (eV²) | Along y | Along z |
| --- | --- | --- | --- | --- | --- | --- |
| 4×2×2 | 12 | 600 | 21.17 | 5.99 | 0.02 | 0.01 |
| 5×2×2 | 12 | 600 | 21.56 | 2.94 | 0.78 | 0.10 |
| 6×2×2 | 16 | 600 | 21.33 | 3.38 | 0.26 | 0.12 |

A metal's sums are rough, so the meshes are averaged. The free electrons add −ωp² / (ω (ω + iγ)) to the tensor, with an assumed damping γ of 0.1 eV. VASP's mean ωp² is 1.510 eV², whose root is 1.23 eV. That is rough, and its filling is smeared by 0.2 eV. The calculation of the carriers, which interpolates the bands to a far denser mesh, gave principal plasma energies of 0.585, 2.336 and 2.699 eV. Those are used from here on, along their own axes: 0.585 eV along (0.00, 0.00, 1.00), 2.336 eV along (0.99, 0.12, 0.00) and 2.699 eV along (-0.12, 0.99, 0.00).

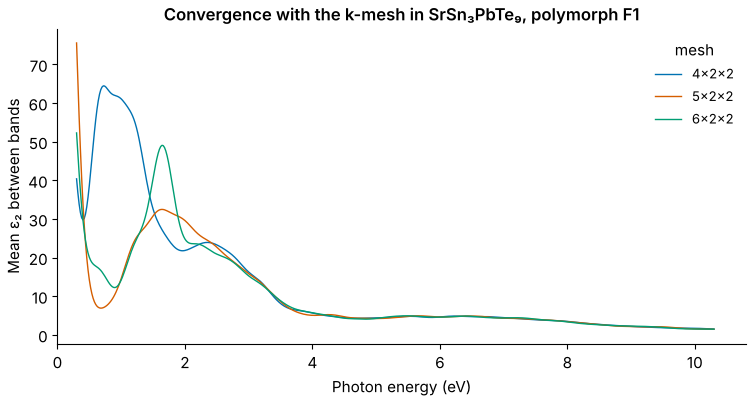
The mean ε₂ of transitions between bands on each k-mesh, as calculated, with no shift and no further smoothing.

### The spectrum

 These are rows of VASP's imaginary part, every 0.1 eV and then every 0.5, on the 6×2×2 mesh, which has only the transitions between bands.

```
  frequency dependent IMAGINARY DIELECTRIC FUNCTION (independent particle, no local field effects) density-density
     E(ev)      X         Y         Z
    0.100000   42.121732  131.652451   15.503672
    0.200000   56.239941  150.205314   20.641340
    0.300000   44.706307   95.084802   16.939010
    0.400000   28.390859   48.871233   11.751546
    0.500000   19.076568   32.307893    8.775917
    0.600000   15.805884   30.251449    7.301717
    0.700000   14.629774   28.082958    6.046615
    0.800000   13.909344   21.840768    5.160679
    0.900000   15.274648   16.252204    5.125459
    1.000000   20.989163   15.599340    5.934385
    1.100000   29.779866   18.773692    7.714833
    1.200000   36.476689   22.472993   10.913664
    1.300000   38.453171   26.428265   15.495844
    1.400000   40.986388   34.402344   20.331157
    1.500000   49.762621   47.845154   23.804840
    1.600000   59.728032   59.178214   25.239633
    1.700000   59.582494   57.667764   25.587933
    1.800000   47.259625   43.811680   26.338778
    1.900000   32.283054   29.155881   27.950642
    2.000000   22.849122   21.655081   29.879833
    2.100000   19.303515   20.038312   31.473062
    2.200000   18.584405   20.047980   31.902877
    2.300000   18.421740   19.841850   30.417896
    2.400000   18.043012   19.816322   27.580169
    2.500000   17.607722   20.073607   24.978933
    2.600000   17.374252   19.861320   23.406644
    2.700000   17.224118   18.848635   22.222658
    2.800000   16.680955   17.340772   20.712460
    2.900000   15.382972   15.587248   19.169047
    3.000000   13.657116   13.731681   18.376674
    3.100000   11.988633   11.913490   18.463799
    3.200000   10.436608   10.207163   18.382905
    3.300000    9.129578    8.798807   16.971673
    3.400000    8.230753    7.822614   14.418513
    3.500000    7.511144    7.121407   11.813601
    3.600000    6.723469    6.494455    9.872701
    3.700000    5.973830    5.918907    8.739575
    3.800000    5.432440    5.448208    8.215299
    3.900000    5.030359    5.070744    7.948115
    4.000000    4.638748    4.760183    7.712283
    4.100000    4.297452    4.564345    7.411185
    4.200000    4.098546    4.495074    6.927577
    4.300000    3.994706    4.419978    6.245051
    4.400000    3.873852    4.249860    5.560167
    4.500000    3.747242    4.081393    5.087911
    4.600000    3.684769    3.993742    4.863258
    4.700000    3.645632    3.923195    4.779536
    4.800000    3.589464    3.839652    4.756773
    4.900000    3.610361    3.843981    4.811156
    5.000000    3.784369    3.989998    4.948061
    5.100000    4.042354    4.193855    5.124447
    5.200000    4.276651    4.368417    5.310591
    5.300000    4.467317    4.497582    5.450186
    5.400000    4.655264    4.603982    5.437408
    5.500000    4.829169    4.686667    5.238308
    5.600000    4.898073    4.713344    4.953650
    5.700000    4.823079    4.679030    4.713859
    5.800000    4.708352    4.611768    4.578969
    5.900000    4.653951    4.559596    4.536489
    6.000000    4.640144    4.561582    4.543685
    6.100000    4.655629    4.611716    4.591336
    6.200000    4.732286    4.680617    4.718926
    6.300000    4.832657    4.717519    4.916488
    6.400000    4.888793    4.649093    5.057153
    6.500000    4.877240    4.466451    5.032089
    6.600000    4.776075    4.269627    4.898490
    6.700000    4.597561    4.164880    4.768301
    6.800000    4.459688    4.165181    4.629372
    6.900000    4.467781    4.222746    4.419633
    7.000000    4.607896    4.287567    4.193592
    7.100000    4.804969    4.328366    4.044242
    7.200000    4.946851    4.342481    3.965186
    7.300000    4.906957    4.324845    3.899771
    7.400000    4.670406    4.257541    3.813951
    7.500000    4.363315    4.125955    3.710686
    7.600000    4.124216    3.928249    3.626815
    7.700000    3.995151    3.713686    3.587174
    7.800000    3.906578    3.545262    3.549599
    7.900000    3.748609    3.400829    3.451702
    8.000000    3.493005    3.222372    3.309966
    8.100000    3.212329    3.014729    3.178705
    8.200000    2.975388    2.815337    3.061733
    8.300000    2.804792    2.648194    2.951995
    8.400000    2.689258    2.519196    2.856719
    8.500000    2.592304    2.416899    2.762194
    8.600000    2.485578    2.328975    2.663259
    8.700000    2.370039    2.242509    2.594504
    8.800000    2.271084    2.154795    2.576112
    8.900000    2.210347    2.091164    2.571105
    9.000000    2.185375    2.063054    2.536408
    9.100000    2.178190    2.041674    2.471113
    9.200000    2.167505    1.995497    2.394828
    9.300000    2.130731    1.914009    2.316837
    9.400000    2.045472    1.804194    2.231891
    9.500000    1.903831    1.686027    2.135110
    9.600000    1.721747    1.573539    2.035457
    9.700000    1.542649    1.470723    1.951155
    9.800000    1.417841    1.385972    1.899443
    9.900000    1.359709    1.327077    1.880832
   10.000000    1.344345    1.294040    1.874282
   10.100000    1.345733    1.278752    1.860467
   10.200000    1.344369    1.267858    1.834997
   10.300000    1.335867    1.258163    1.796904
   10.500000    1.339611    1.277621    1.649171
   11.000000    1.263268    1.183448    1.318338
   11.500000    0.901269    0.955295    1.081908
   12.000000    0.817748    0.791177    0.932964
   12.500000    0.674108    0.683244    0.756193
   13.000000    0.648509    0.610588    0.577758
   13.500000    0.543279    0.518190    0.541351
   14.000000    0.440672    0.412730    0.495116
   14.500000    0.426962    0.402968    0.421352
   15.000000    0.409299    0.408308    0.403690
   15.500000    0.371905    0.377476    0.362627
   16.000000    0.290740    0.305800    0.291792
   16.500000    0.268356    0.269398    0.259410
   17.000000    0.281019    0.276485    0.219564
   17.500000    0.212650    0.199803    0.183767
   18.000000    0.158962    0.152365    0.170350
   18.500000    0.136036    0.130725    0.168602
   19.000000    0.160810    0.159647    0.212110
   19.500000    0.188545    0.187573    0.218024
   20.000000    0.166198    0.160896    0.195202
   20.500000    0.180418    0.173691    0.191088
   21.000000    0.191140    0.185058    0.188449
```

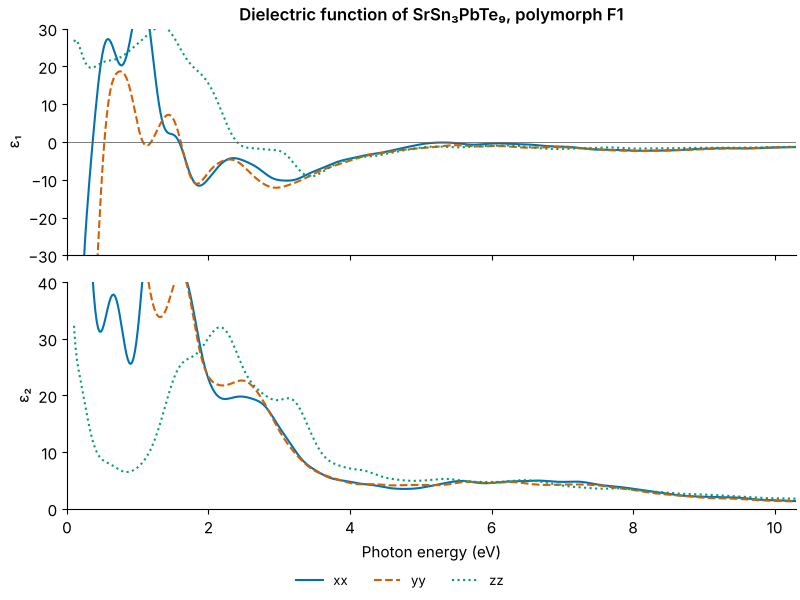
The real (top) and imaginary (bottom) diagonal parts of the dielectric tensor from independent transitions in r²SCAN+rVV10, with the free electrons' term. It is drawn from 0.1 eV, with the scales cut.

The table gives the tensor that results, in the axes above, each value as a mean over 0.02 eV. The complex index is n + ik = √ε, the absorption coefficient is α = 4πk/λ, and the reflectance face on is |(√ε − 1)/(√ε + 1)|². In the table n, k and α are those of the mean of the tensor's diagonal, and R is the mean over its three principal polarisations.

| Energy (eV) | ε₁ xx | ε₁ yy | ε₁ zz | ε₂ xx | ε₂ yy | ε₂ zz | n | k | α (1/µm) | R (%) |
| --- | --- | --- | --- | --- | --- | --- | --- | --- | --- | --- |
| 0.2 | -49.28 | -71.36 | 23.91 | 105.49 | 258.33 | 22.15 | 7.085 | 9.080 | 18.41 | 73.4 |
| 0.3 | -14.26 | -74.05 | 19.95 | 56.65 | 139.66 | 15.46 | 5.069 | 6.963 | 21.17 | 68.1 |
| 0.4 | 7.53 | -43.25 | 19.95 | 35.05 | 67.11 | 10.61 | 4.043 | 4.648 | 18.85 | 61.4 |
| 0.5 | 23.21 | -7.47 | 21.04 | 31.65 | 42.73 | 8.65 | 4.611 | 3.001 | 15.21 | 56.0 |
| 0.6 | 27.04 | 12.25 | 21.56 | 36.54 | 42.68 | 7.94 | 5.278 | 2.752 | 16.74 | 54.8 |
| 0.7 | 22.27 | 18.15 | 21.95 | 36.85 | 47.02 | 7.19 | 5.366 | 2.829 | 20.07 | 55.1 |
| 0.8 | 20.70 | 18.24 | 22.94 | 30.03 | 50.82 | 6.57 | 5.307 | 2.746 | 22.26 | 54.6 |
| 0.9 | 27.73 | 13.34 | 24.41 | 25.55 | 54.22 | 6.59 | 5.383 | 2.674 | 24.39 | 55.0 |
| 1.0 | 36.66 | 4.55 | 26.02 | 31.43 | 52.35 | 7.31 | 5.484 | 2.768 | 28.06 | 57.0 |
| 1.1 | 36.93 | -0.76 | 27.69 | 45.36 | 44.39 | 8.68 | 5.495 | 2.985 | 33.28 | 58.6 |
| 1.2 | 25.01 | 0.31 | 29.33 | 56.00 | 36.90 | 10.94 | 5.354 | 3.232 | 39.31 | 59.1 |
| 1.3 | 10.08 | 4.08 | 30.46 | 54.72 | 33.87 | 14.34 | 5.112 | 3.356 | 44.22 | 59.1 |
| 1.4 | 2.95 | 6.94 | 30.19 | 46.86 | 35.17 | 18.61 | 4.974 | 3.373 | 47.86 | 59.2 |
| 1.5 | 1.95 | 6.18 | 28.06 | 42.48 | 39.09 | 22.65 | 4.941 | 3.515 | 53.44 | 59.8 |
| 1.6 | -0.67 | 0.63 | 24.79 | 42.06 | 41.75 | 25.26 | 4.771 | 3.810 | 61.79 | 61.1 |
| 1.7 | -6.28 | -6.69 | 21.72 | 39.93 | 39.39 | 26.38 | 4.374 | 4.027 | 69.39 | 62.4 |
| 1.8 | -10.70 | -10.79 | 19.58 | 34.16 | 32.89 | 27.05 | 3.920 | 4.001 | 72.99 | 63.1 |
| 1.9 | -11.46 | -10.38 | 17.86 | 27.61 | 26.69 | 28.32 | 3.623 | 3.801 | 73.20 | 62.6 |
| 2.0 | -9.74 | -8.07 | 15.45 | 22.89 | 23.32 | 30.16 | 3.513 | 3.623 | 73.44 | 61.3 |
| 2.1 | -7.40 | -6.15 | 11.84 | 20.34 | 22.07 | 31.68 | 3.474 | 3.555 | 75.66 | 59.9 |
| 2.2 | -5.45 | -5.04 | 7.36 | 19.42 | 21.76 | 31.92 | 3.416 | 3.566 | 79.51 | 59.0 |
| 2.3 | -4.41 | -4.63 | 3.05 | 19.47 | 21.99 | 30.36 | 3.318 | 3.607 | 84.08 | 58.7 |
| 2.4 | -4.36 | -5.13 | 0.06 | 19.76 | 22.47 | 27.50 | 3.187 | 3.647 | 88.71 | 59.0 |
| 2.5 | -4.96 | -6.53 | -1.28 | 19.77 | 22.59 | 24.57 | 3.038 | 3.672 | 93.05 | 59.4 |
| 2.6 | -5.81 | -8.36 | -1.63 | 19.49 | 21.89 | 22.40 | 2.884 | 3.685 | 97.12 | 59.9 |
| 2.7 | -6.92 | -10.03 | -1.76 | 19.02 | 20.42 | 21.02 | 2.726 | 3.697 | 101.17 | 60.6 |
| 2.8 | -8.33 | -11.31 | -1.97 | 18.08 | 18.43 | 20.02 | 2.546 | 3.700 | 104.99 | 61.6 |
| 2.9 | -9.56 | -12.02 | -2.10 | 16.38 | 16.11 | 19.32 | 2.355 | 3.666 | 107.76 | 62.5 |
| 3.0 | -10.11 | -12.05 | -2.36 | 14.40 | 13.78 | 19.20 | 2.192 | 3.603 | 109.54 | 63.3 |
| 3.1 | -10.24 | -11.60 | -3.42 | 12.55 | 11.79 | 19.47 | 2.054 | 3.555 | 111.70 | 64.3 |
| 3.2 | -10.10 | -10.96 | -5.50 | 10.71 | 10.15 | 19.15 | 1.891 | 3.525 | 114.34 | 65.6 |
| 3.3 | -9.47 | -10.19 | -7.72 | 8.99 | 8.74 | 17.46 | 1.693 | 3.463 | 115.84 | 66.6 |
| 3.4 | -8.56 | -9.29 | -8.98 | 7.74 | 7.58 | 14.75 | 1.498 | 3.345 | 115.27 | 66.9 |
| 3.5 | -7.73 | -8.36 | -8.97 | 6.88 | 6.72 | 11.97 | 1.338 | 3.185 | 112.97 | 66.5 |
| 3.6 | -6.98 | -7.50 | -8.05 | 6.14 | 6.12 | 9.81 | 1.226 | 3.002 | 109.53 | 65.4 |
| 3.7 | -6.19 | -6.78 | -6.84 | 5.53 | 5.68 | 8.51 | 1.165 | 2.821 | 105.81 | 63.6 |
| 3.8 | -5.43 | -6.17 | -5.82 | 5.17 | 5.27 | 7.84 | 1.142 | 2.667 | 102.71 | 61.5 |
| 3.9 | -4.84 | -5.57 | -5.09 | 4.97 | 4.87 | 7.41 | 1.132 | 2.539 | 100.38 | 59.4 |
| 4.0 | -4.40 | -4.94 | -4.51 | 4.76 | 4.55 | 7.10 | 1.127 | 2.427 | 98.38 | 57.4 |
| 4.1 | -3.98 | -4.31 | -4.10 | 4.52 | 4.36 | 6.92 | 1.132 | 2.327 | 96.69 | 55.2 |
| 4.2 | -3.57 | -3.77 | -3.91 | 4.34 | 4.32 | 6.72 | 1.141 | 2.248 | 95.68 | 53.2 |
| 4.3 | -3.24 | -3.39 | -3.80 | 4.21 | 4.34 | 6.35 | 1.137 | 2.183 | 95.16 | 51.6 |
| 4.4 | -2.96 | -3.12 | -3.56 | 4.01 | 4.29 | 5.88 | 1.119 | 2.113 | 94.22 | 50.2 |
| 4.5 | -2.62 | -2.83 | -3.18 | 3.77 | 4.18 | 5.49 | 1.106 | 2.025 | 92.35 | 48.3 |
| 4.6 | -2.20 | -2.49 | -2.77 | 3.59 | 4.12 | 5.24 | 1.116 | 1.933 | 90.11 | 45.7 |
| 4.7 | -1.77 | -2.19 | -2.42 | 3.51 | 4.13 | 5.08 | 1.144 | 1.854 | 88.29 | 43.0 |
| 4.8 | -1.37 | -1.97 | -2.08 | 3.50 | 4.18 | 4.97 | 1.179 | 1.788 | 86.99 | 40.5 |
| 4.9 | -0.99 | -1.80 | -1.77 | 3.55 | 4.21 | 4.92 | 1.219 | 1.733 | 86.08 | 38.3 |
| 5.0 | -0.63 | -1.66 | -1.50 | 3.69 | 4.20 | 4.95 | 1.265 | 1.692 | 85.75 | 36.5 |
| 5.1 | -0.35 | -1.52 | -1.30 | 3.92 | 4.17 | 5.04 | 1.312 | 1.667 | 86.19 | 35.3 |
| 5.2 | -0.20 | -1.32 | -1.21 | 4.18 | 4.14 | 5.16 | 1.356 | 1.658 | 87.39 | 34.7 |
| 5.3 | -0.15 | -1.10 | -1.24 | 4.44 | 4.19 | 5.26 | 1.391 | 1.663 | 89.32 | 34.4 |
| 5.4 | -0.18 | -0.92 | -1.35 | 4.66 | 4.33 | 5.24 | 1.414 | 1.678 | 91.82 | 34.6 |
| 5.5 | -0.31 | -0.86 | -1.42 | 4.85 | 4.54 | 5.10 | 1.422 | 1.698 | 94.63 | 35.0 |
| 5.6 | -0.53 | -0.93 | -1.39 | 4.90 | 4.71 | 4.93 | 1.412 | 1.715 | 97.34 | 35.6 |
| 5.7 | -0.70 | -1.07 | -1.29 | 4.77 | 4.75 | 4.80 | 1.389 | 1.717 | 99.20 | 35.8 |
| 5.8 | -0.68 | -1.18 | -1.17 | 4.58 | 4.68 | 4.73 | 1.371 | 1.700 | 99.95 | 35.6 |
| 5.9 | -0.55 | -1.17 | -1.08 | 4.50 | 4.57 | 4.72 | 1.371 | 1.677 | 100.29 | 35.0 |
| 6.0 | -0.43 | -1.10 | -1.01 | 4.55 | 4.55 | 4.72 | 1.385 | 1.663 | 101.12 | 34.5 |
| 6.1 | -0.39 | -1.07 | -0.95 | 4.66 | 4.62 | 4.74 | 1.403 | 1.665 | 102.93 | 34.4 |
| 6.2 | -0.43 | -1.14 | -0.91 | 4.78 | 4.70 | 4.80 | 1.415 | 1.682 | 105.71 | 34.7 |
| 6.3 | -0.53 | -1.29 | -0.94 | 4.84 | 4.71 | 4.92 | 1.412 | 1.707 | 109.01 | 35.4 |
| 6.4 | -0.61 | -1.44 | -1.08 | 4.85 | 4.61 | 5.02 | 1.396 | 1.729 | 112.18 | 36.2 |
| 6.5 | -0.66 | -1.51 | -1.30 | 4.89 | 4.45 | 5.03 | 1.373 | 1.744 | 114.91 | 36.8 |
| 6.6 | -0.78 | -1.49 | -1.51 | 4.96 | 4.30 | 4.93 | 1.348 | 1.755 | 117.37 | 37.4 |
| 6.7 | -0.96 | -1.43 | -1.68 | 4.95 | 4.22 | 4.76 | 1.320 | 1.761 | 119.58 | 37.9 |
| 6.8 | -1.11 | -1.38 | -1.80 | 4.86 | 4.20 | 4.55 | 1.290 | 1.759 | 121.27 | 38.2 |
| 6.9 | -1.18 | -1.36 | -1.86 | 4.77 | 4.22 | 4.31 | 1.266 | 1.752 | 122.50 | 38.4 |
| 7.0 | -1.22 | -1.39 | -1.83 | 4.74 | 4.26 | 4.09 | 1.251 | 1.745 | 123.77 | 38.5 |
| 7.1 | -1.31 | -1.47 | -1.75 | 4.77 | 4.28 | 3.93 | 1.240 | 1.746 | 125.63 | 38.7 |
| 7.2 | -1.50 | -1.57 | -1.69 | 4.79 | 4.28 | 3.83 | 1.224 | 1.756 | 128.17 | 39.2 |
| 7.3 | -1.75 | -1.69 | -1.66 | 4.70 | 4.26 | 3.73 | 1.196 | 1.768 | 130.82 | 39.9 |
| 7.4 | -1.94 | -1.82 | -1.61 | 4.49 | 4.22 | 3.63 | 1.161 | 1.772 | 132.87 | 40.5 |
| 7.5 | -2.02 | -1.98 | -1.54 | 4.27 | 4.13 | 3.55 | 1.128 | 1.766 | 134.25 | 40.9 |
| 7.6 | -2.05 | -2.13 | -1.46 | 4.10 | 3.98 | 3.53 | 1.100 | 1.758 | 135.45 | 41.2 |
| 7.7 | -2.08 | -2.23 | -1.44 | 3.97 | 3.79 | 3.57 | 1.077 | 1.754 | 136.91 | 41.6 |
| 7.8 | -2.15 | -2.26 | -1.53 | 3.85 | 3.62 | 3.61 | 1.051 | 1.756 | 138.85 | 42.3 |
| 7.9 | -2.23 | -2.31 | -1.67 | 3.70 | 3.49 | 3.53 | 1.015 | 1.760 | 140.92 | 43.3 |
| 8.0 | -2.29 | -2.38 | -1.74 | 3.53 | 3.32 | 3.38 | 0.971 | 1.755 | 142.29 | 44.2 |
| 8.1 | -2.32 | -2.41 | -1.74 | 3.33 | 3.11 | 3.23 | 0.928 | 1.738 | 142.68 | 44.9 |
| 8.2 | -2.32 | -2.39 | -1.73 | 3.14 | 2.91 | 3.12 | 0.891 | 1.714 | 142.48 | 45.3 |
| 8.3 | -2.30 | -2.33 | -1.72 | 2.98 | 2.74 | 3.02 | 0.861 | 1.690 | 142.17 | 45.6 |
| 8.4 | -2.29 | -2.26 | -1.71 | 2.82 | 2.60 | 2.93 | 0.834 | 1.668 | 141.98 | 45.8 |
| 8.5 | -2.26 | -2.21 | -1.70 | 2.63 | 2.48 | 2.83 | 0.805 | 1.644 | 141.65 | 46.1 |
| 8.6 | -2.18 | -2.16 | -1.67 | 2.45 | 2.38 | 2.72 | 0.778 | 1.616 | 140.83 | 46.2 |
| 8.7 | -2.07 | -2.12 | -1.61 | 2.31 | 2.27 | 2.63 | 0.758 | 1.584 | 139.69 | 46.0 |
| 8.8 | -1.95 | -2.07 | -1.56 | 2.22 | 2.14 | 2.58 | 0.745 | 1.554 | 138.65 | 45.7 |
| 8.9 | -1.86 | -1.99 | -1.54 | 2.17 | 2.03 | 2.55 | 0.735 | 1.529 | 137.96 | 45.3 |
| 9.0 | -1.79 | -1.90 | -1.55 | 2.12 | 1.95 | 2.50 | 0.726 | 1.508 | 137.57 | 45.0 |
| 9.1 | -1.73 | -1.83 | -1.55 | 2.08 | 1.89 | 2.44 | 0.718 | 1.489 | 137.34 | 44.8 |
| 9.2 | -1.69 | -1.76 | -1.55 | 2.05 | 1.84 | 2.38 | 0.710 | 1.473 | 137.33 | 44.5 |
| 9.3 | -1.67 | -1.70 | -1.55 | 2.03 | 1.81 | 2.30 | 0.702 | 1.461 | 137.68 | 44.4 |
| 9.4 | -1.68 | -1.68 | -1.55 | 2.00 | 1.78 | 2.22 | 0.690 | 1.452 | 138.36 | 44.6 |
| 9.5 | -1.71 | -1.67 | -1.53 | 1.94 | 1.73 | 2.14 | 0.671 | 1.444 | 139.07 | 45.2 |
| 9.6 | -1.73 | -1.66 | -1.51 | 1.83 | 1.65 | 2.07 | 0.646 | 1.431 | 139.23 | 45.9 |
| 9.7 | -1.69 | -1.62 | -1.48 | 1.69 | 1.56 | 1.99 | 0.621 | 1.408 | 138.38 | 46.4 |
| 9.8 | -1.61 | -1.56 | -1.43 | 1.59 | 1.49 | 1.92 | 0.604 | 1.378 | 136.88 | 46.2 |
| 9.9 | -1.53 | -1.49 | -1.39 | 1.53 | 1.43 | 1.87 | 0.596 | 1.351 | 135.52 | 45.8 |
| 10.0 | -1.47 | -1.43 | -1.34 | 1.50 | 1.38 | 1.84 | 0.592 | 1.328 | 134.64 | 45.2 |
| 10.1 | -1.43 | -1.38 | -1.31 | 1.46 | 1.35 | 1.82 | 0.588 | 1.311 | 134.24 | 44.9 |
| 10.2 | -1.41 | -1.33 | -1.30 | 1.41 | 1.32 | 1.80 | 0.581 | 1.297 | 134.13 | 44.8 |
| 10.5 | -1.23 | -1.20 | -1.35 | 1.24 | 1.24 | 1.68 | 0.554 | 1.251 | 133.17 | 44.6 |
| 11.0 | -1.10 | -1.09 | -1.24 | 1.17 | 1.10 | 1.33 | 0.507 | 1.184 | 131.99 | 44.8 |
| 11.5 | -0.95 | -0.91 | -1.07 | 0.95 | 0.92 | 1.08 | 0.453 | 1.087 | 126.69 | 45.0 |
| 12.0 | -0.87 | -0.86 | -0.95 | 0.84 | 0.80 | 0.94 | 0.417 | 1.033 | 125.59 | 45.8 |
| 12.5 | -0.68 | -0.66 | -0.84 | 0.65 | 0.64 | 0.75 | 0.366 | 0.927 | 117.49 | 46.2 |
| 13.0 | -0.52 | -0.52 | -0.64 | 0.62 | 0.61 | 0.58 | 0.363 | 0.832 | 109.60 | 43.1 |
| 13.5 | -0.41 | -0.43 | -0.45 | 0.54 | 0.54 | 0.55 | 0.363 | 0.751 | 102.73 | 40.0 |
| 14.0 | -0.32 | -0.34 | -0.38 | 0.48 | 0.46 | 0.49 | 0.348 | 0.684 | 97.12 | 39.1 |
| 14.5 | -0.19 | -0.20 | -0.25 | 0.44 | 0.42 | 0.42 | 0.361 | 0.588 | 86.38 | 34.3 |
| 15.0 | -0.15 | -0.14 | -0.16 | 0.41 | 0.42 | 0.41 | 0.382 | 0.542 | 82.37 | 30.7 |
| 15.5 | -0.10 | -0.09 | -0.14 | 0.38 | 0.38 | 0.36 | 0.374 | 0.499 | 78.38 | 30.0 |
| 16.0 | -0.04 | -0.05 | -0.04 | 0.30 | 0.32 | 0.30 | 0.364 | 0.420 | 68.08 | 28.5 |
| 16.5 | 0.05 | 0.05 | 0.04 | 0.27 | 0.26 | 0.26 | 0.395 | 0.331 | 55.32 | 23.1 |
| 17.0 | 0.10 | 0.10 | 0.11 | 0.25 | 0.24 | 0.22 | 0.425 | 0.276 | 47.48 | 19.3 |
| 17.5 | 0.16 | 0.17 | 0.19 | 0.18 | 0.18 | 0.19 | 0.461 | 0.197 | 34.97 | 15.2 |
| 18.0 | 0.25 | 0.25 | 0.27 | 0.15 | 0.16 | 0.17 | 0.529 | 0.151 | 27.53 | 10.4 |
| 18.5 | 0.35 | 0.34 | 0.36 | 0.15 | 0.15 | 0.17 | 0.606 | 0.128 | 24.06 | 6.6 |
| 19.0 | 0.41 | 0.40 | 0.41 | 0.18 | 0.17 | 0.21 | 0.653 | 0.143 | 27.63 | 5.1 |
| 19.5 | 0.44 | 0.42 | 0.43 | 0.20 | 0.20 | 0.22 | 0.673 | 0.155 | 30.57 | 4.6 |
| 20.0 | 0.46 | 0.46 | 0.46 | 0.18 | 0.16 | 0.20 | 0.691 | 0.130 | 26.27 | 3.9 |
| 20.5 | 0.52 | 0.53 | 0.50 | 0.18 | 0.18 | 0.19 | 0.730 | 0.125 | 25.90 | 2.9 |
| 21.0 | 0.58 | 0.58 | 0.58 | 0.19 | 0.18 | 0.19 | 0.772 | 0.120 | 25.46 | 2.1 |

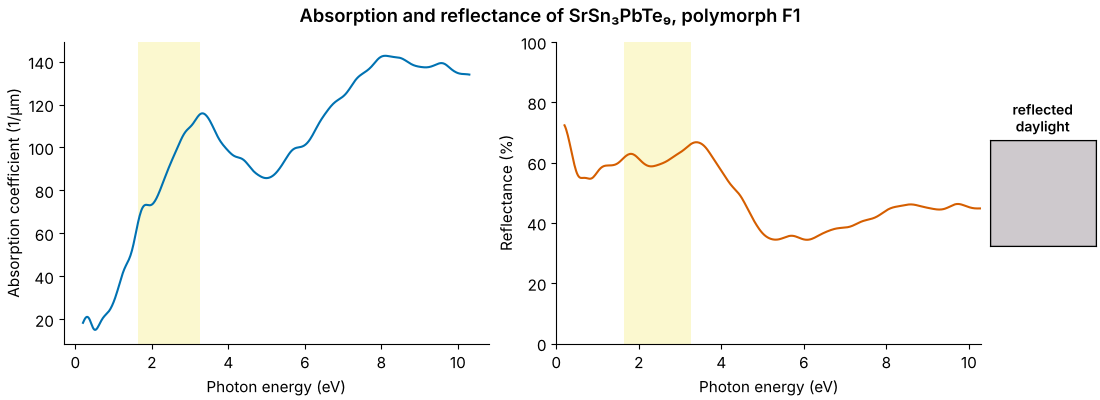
The absorption coefficient of the mean permittivity (left), and the reflectance face on as a mean over polarisations, smoothed by 0.05 eV (middle). Yellow marks the visible range. The square is the colour of reflected daylight.

Reflected daylight has the CIELAB coordinates L* 82, a* 2, b* -1, which is light grey.

These are the most prominent peaks of the mean ε₂ between bands below 10 eV, after smoothing by 0.1 eV.

| Energy (eV) | ε₂ |
| --- | --- |
| 1.58 | 35.12 |

### Energy loss and films

A fast electron loses energy in proportion to −Im(1/ε), which peaks at a plasmon, where ε₁ passes through zero. A peak at which ε₁ stays far from zero comes from transitions between bands, and the main plasmon can lie above the range shown. Local fields, which are left out, move such peaks.

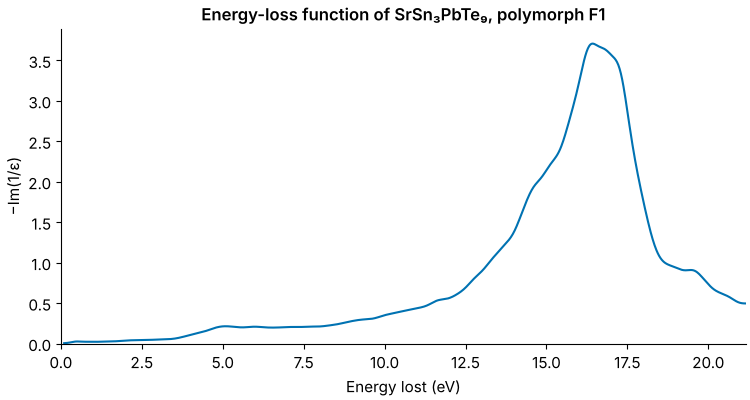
The loss function of the mean permittivity, as fast electrons would see it at small angles, smoothed by 0.1 eV.

| Peak (eV) | −Im(1/ε) | ε₁ there | ε₂ there |
| --- | --- | --- | --- |
| 16.42 | 3.71 | 0.03 | 0.26 |

A free-standing film of thickness d passes the share |(1 − r²) e^(iδ) / (1 − r² e^(2iδ))|² of the light, with r = (√ε − 1)/(√ε + 1) and δ = 2π √ε d/λ. The table gives it in %, for the mean permittivity.

| Wavelength (nm) | 5 nm | 20 nm | 50 nm |
| --- | --- | --- | --- |
| 193 | 50.3 | 10.1 | 0.4 |
| 248 | 60.8 | 17.8 | 1.5 |
| 355 | 47.4 | 7.6 | 0.3 |
| 405 | 37.5 | 5.5 | 0.2 |
| 486 | 33.8 | 5.6 | 0.4 |
| 589 | 36.3 | 7.2 | 0.8 |
| 656 | 35.9 | 7.0 | 0.9 |
| 1064 | 42.9 | 10.4 | 3.2 |
| 1550 | 58.3 | 19.2 | 6.4 |
| 2500 | 72.2 | 34.0 | 13.1 |

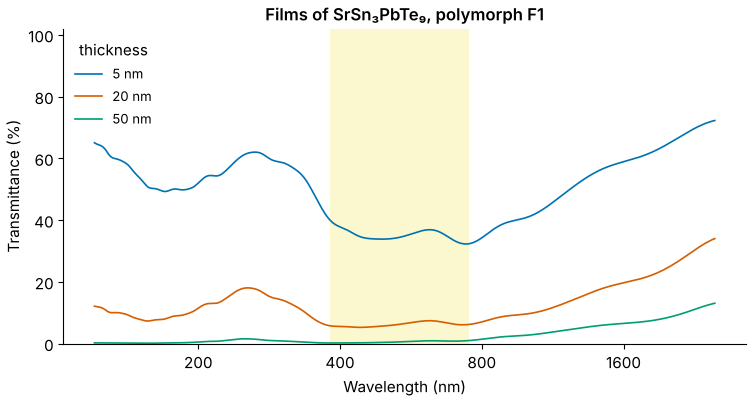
The transmittance of free-standing films of fine grains. Yellow marks the visible range.

### Error bars

Each value was found again on each mesh alone. Its error bar is their standard deviation. The meshes are close to each other, and all have the same count along a₂ and a₃, so that covers only part of the sampling's error, and not the smearing, the functional or the assumed damping. Every mesh has the carriers' plasma energies, whose own error is left out.

|  | Value | 4×2×2 | 5×2×2 | 6×2×2 | ± |
| --- | --- | --- | --- | --- | --- |
| Plasma edge along x, where ε₁ first rises through zero (eV) | 0.36 | 0.24 | 0.54 | 0.48 | 0.15 |
| Plasma edge along y, where ε₁ first rises through zero (eV) | 0.53 | 0.35 | 0.78 | 0.76 | 0.25 |
| Reflectance at 193 nm (%) | 36.3 | 37.8 | 35.2 | 36.0 | 1.3 |
| Reflectance at 450 nm (%) | 61.1 | 62.5 | 60.3 | 60.3 | 1.3 |
| Reflectance at 589 nm (%) | 59.9 | 58.7 | 59.8 | 61.6 | 1.5 |
| Reflectance at 1550 nm (%) | 54.6 | 62.6 | 41.5 | 48.8 | 10.7 |

### Limits

n, k, α, the loss function and the films use the plain mean of ε, which is rough wherever ε₁ has unlike signs along the axes.
